# Inelastic neutron scattering: K3Np5Br28, polymorph S101

The nominal charges in K3Np5Br28 are K +1, Np +5 and Br -1.

The potential here is PET-OMat (pet-omat-s v1.0.0), an open one that learned PBE and covers these elements. It has no spin–orbit coupling, and no bar covers that. Np is given a mass of 237.05, and the heat and damage of radioactive decay are left out.

A neutron that creates a phonon loses that phonon's energy, so the scattering at each momentum transfer Q maps the spectrum. For one mode of angular frequency ω and eigenvector e, the strength is |Σ b·exp(−Q·U·Q/2)·(Q·e)/√m|²·(n + 1)·ħ/(2ω). Σ runs over the primitive cell's N atoms, b is the natural element's coherent scattering length in pymatgen's table, U the atom's mean square displacement, m its mass and n the mode's occupation. The dynamical matrix is taken at Q with the atoms' positions in its phases, so e already holds the phase factor through which the atoms interfere. S(Q, E) is the sum of the strengths in an energy bin, averaged over the directions of Q, and divided by N and by the bin's width. Modes under 0.1 THz are left out.

## Polymorph S101

The phonons are PET-OMat's, from a supercell of 144 atoms. In each of 40 shells of Q, 0.25 1/Å thick, 100 vectors were drawn at random. The table gives S(Q, E) in thousandths of fm² per meV and atom, averaged over ranges of Q in 1/Å. Empty rows are skipped. Below the optical modes the scattering comes from few of the vectors, and is the least sure. Warming fills the low modes, but its thermal factor also weakens every one-phonon line, so the warm spectrum can lie under the cold one at high energies.

| Energy (meV) | 20 K, Q 0 to 2 | 20 K, Q 2 to 4 | 20 K, Q 4 to 6 | 20 K, Q 6 to 8 | 20 K, Q 8 to 10 | 300 K, Q 2 to 10 |
| --- | --- | --- | --- | --- | --- | --- |
| 0.0 to 0.7 | 106.5 | 1097.8 | 2116.8 | 2908.6 | 3320.5 | 1442.6 |
| 0.7 to 1.5 | 173.1 | 1485.4 | 3066.8 | 4188.8 | 4933.9 | 1765.0 |
| 1.5 to 2.2 | 92.5 | 749.9 | 1633.5 | 2374.9 | 2792.3 | 804.1 |
| 2.2 to 2.9 | 48.0 | 394.2 | 845.1 | 1230.6 | 1455.7 | 376.1 |
| 2.9 to 3.6 | 30.7 | 222.6 | 494.0 | 710.7 | 851.7 | 186.5 |
| 3.6 to 4.4 | 9.2 | 63.5 | 140.8 | 219.9 | 260.8 | 49.9 |
| 4.4 to 5.1 | 3.1 | 22.8 | 46.6 | 62.3 | 76.2 | 14.8 |
| 5.1 to 5.8 | 6.9 | 56.9 | 125.6 | 198.1 | 242.7 | 38.9 |
| 5.8 to 6.5 | 10.8 | 72.2 | 160.2 | 245.5 | 273.1 | 35.5 |
| 6.5 to 7.3 | 19.0 | 124.7 | 270.0 | 384.2 | 416.0 | 43.8 |
| 7.3 to 8.0 | 9.9 | 72.3 | 165.3 | 237.4 | 254.2 | 30.2 |
| 8.0 to 8.7 | 10.2 | 77.7 | 179.5 | 267.1 | 309.9 | 36.5 |
| 8.7 to 9.4 | 12.2 | 86.3 | 202.3 | 295.0 | 318.6 | 33.2 |
| 9.4 to 10.2 | 16.9 | 124.3 | 284.8 | 416.3 | 449.8 | 41.7 |
| 10.2 to 10.9 | 10.3 | 70.6 | 164.9 | 242.5 | 278.1 | 26.2 |
| 10.9 to 11.6 | 3.3 | 16.0 | 38.4 | 58.7 | 67.1 | 6.5 |
| 13.1 to 13.8 | 1.7 | 9.3 | 23.7 | 38.1 | 48.1 | 4.7 |
| 13.8 to 14.5 | 1.6 | 9.6 | 22.2 | 35.4 | 46.4 | 4.1 |
| 16.7 to 17.4 | 2.8 | 16.3 | 39.5 | 59.1 | 76.1 | 7.6 |
| 18.2 to 18.9 | 1.0 | 7.2 | 17.0 | 23.9 | 32.1 | 2.4 |
| 18.9 to 19.6 | 1.3 | 8.6 | 19.7 | 29.6 | 36.1 | 2.5 |
| 19.6 to 20.3 | 3.2 | 19.5 | 48.5 | 72.1 | 88.9 | 5.3 |
| 20.3 to 21.1 | 3.4 | 19.9 | 48.2 | 72.0 | 85.2 | 4.6 |
| 21.1 to 21.8 | 1.1 | 6.2 | 15.4 | 22.6 | 26.2 | 1.4 |
| 21.8 to 22.5 | 0.6 | 2.6 | 7.3 | 10.3 | 12.5 | 0.5 |
| 22.5 to 23.2 | 2.5 | 11.3 | 28.0 | 46.6 | 58.0 | 3.5 |
| 23.2 to 24.0 | 1.7 | 6.1 | 14.3 | 24.6 | 33.5 | 1.9 |
| 24.0 to 24.7 | 2.6 | 10.5 | 23.0 | 38.0 | 54.0 | 3.2 |
| 24.7 to 25.4 | 0.8 | 2.9 | 5.6 | 11.4 | 17.8 | 1.0 |
| 25.4 to 26.1 | 4.5 | 16.7 | 37.0 | 69.6 | 88.7 | 4.9 |
| 26.1 to 26.9 | 1.7 | 6.8 | 16.4 | 26.7 | 37.0 | 1.9 |
| 26.9 to 27.6 | 3.3 | 12.0 | 27.5 | 44.2 | 55.0 | 2.2 |
| 27.6 to 28.3 | 1.1 | 4.0 | 9.3 | 15.2 | 17.6 | 0.7 |

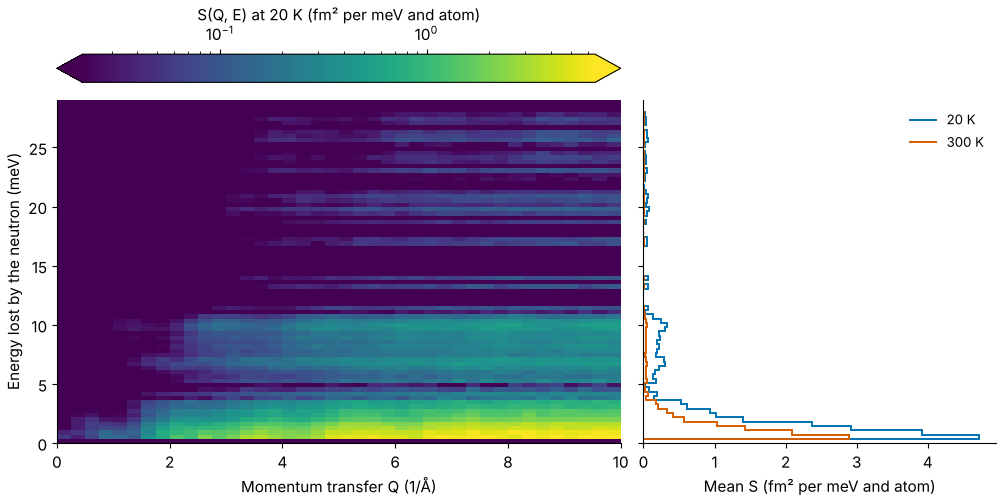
The coherent one-phonon scattering by a powder of S101 at 20 K (left, on a logarithmic scale), and its mean over Q from 2 to 10 1/Å at two temperatures (right). The speckle comes from sampling 100 vectors in each shell of Q.

These are the peaks of the mean spectrum at 20 K. A peak is a bin, 0.36 meV wide, that stands over three combined standard errors above the dip between it and any higher one. The search starts after the first bin that lies wholly above 0.1 THz, and at most the ten highest are listed. The spectrum is highest at 0.9 meV, with S = 3.9149 ±0.0649, but that bin doesn't pass this test, so the table omits it.

| Energy (meV) | THz | S (fm² per meV and atom) | Standard error of S over ten batches of directions |
| --- | --- | --- | --- |
| 4.2 | 1.01 | 0.1971 | ±0.0029 |
| 5.3 | 1.27 | 0.1781 | ±0.0050 |
| 6.7 | 1.62 | 0.3049 | ±0.0035 |
| 8.2 | 1.98 | 0.2240 | ±0.0027 |
| 8.9 | 2.15 | 0.2340 | ±0.0020 |
| 10.0 | 2.41 | 0.3309 | ±0.0026 |
| 11.4 | 2.77 | 0.0646 | ±0.0017 |
| 13.3 | 3.20 | 0.0596 | ±0.0022 |
| 19.8 | 4.78 | 0.0828 | ±0.0010 |
| 20.9 | 5.05 | 0.0614 | ±0.0006 |

## Limits

As a test, six supercells were drawn from the harmonic phonons' own distribution of displacements, with zero-point motion. This is the rms force that the harmonic constants miss in them, as a share of the whole, at the first of 100, 300 and 600 K where it passes 40%. A large share need not shift an element's mean frequency much.

| T (K) | All atoms of S101 | K | Br | Np |
| --- | --- | --- | --- | --- |
| 100 | 29% | 52% | 34% | 20% |
| 300 | 60% | 87% | 62% | 40% |

The bars cover the sampling alone. Incoherent scattering, absorption, scattering by several phonons and the modes' widths are left out, as is which Q and E an instrument can reach. For these phonons DFT's structure of S101 was relaxed afresh in PET-OMat, which changed it by 37.7% in volume and up to 3.43 Å in an atom's place. The phonons are those of the result, which can differ from the search's structure too. With the force constants interpolated between the supercell's own wave vectors, S101 has imaginary modes down to 0.09i THz, which are left out of any sum that meets them. At q = (0, 1/2, 0) in the conventional cell's reciprocal axes, interpolation gives 0.09i THz, and a supercell that holds that wave vector gives 0.08 THz. So that mode is an artefact of the interpolation. In S101 60% of the rms force at 300 K isn't harmonic, so its values at that temperature and above are rough. For K in S101 52% of the rms force isn't harmonic at 100 K, so that element's motion is rough from there. No separate long-range electric term is added to the phonons, so the splitting of longitudinal from transverse optical modes is missing at Γ and rough near it. The potential has no spins, and magnetic scattering is left out.
